# Bound pairs of defects: Ce3Tl2Zn2O9, polymorph S1

The nominal charges in Ce3Tl2Zn2O9 are Ce +4, Tl +1, Zn +2 and O -2.

Defects of opposite charge attract, and two antisites that undo each other can sit side by side. So the cheapest neutral exchanges or pairs of vacancies were put in one cell and relaxed, the first on its chosen site and the second on the nearest site of its kind. A vacancy near its own interstitial wasn't tried. Such a pair may heal, but where it doesn't it can be much cheaper than the two apart. Such a cell is neutral, but its dipole still meets its images. That is taken away as for two point charges, of the size that the two have when apart, in the static permittivity, and half of it joins the error bar, taken at their nominal charges if those are larger.

The supercell of 128 atoms, the settings of VASP's r²SCAN+rVV10, the formation energy and the crystal's chemical potentials are those of the native point defects. There the perfect cell's energy was −2460.9688 eV, and HSE06's band edges gave E_v = 4.198 eV and a gap of 1.79 eV.

## The O vacancy with the Zn vacancy

The two sites are 1.96 Å apart in the perfect crystal. VASP printed this energy after each step of the relaxation, in eV, and then these last iterations.

```
   1 F= -.24388887E+04 E0= -.24388887E+04  d E =-.416593E-25
   1 F= -.24404680E+04 E0= -.24404680E+04  d E =-.706833E-22
   1 F= -.24408039E+04 E0= -.24408039E+04  d E =-.513431E-12
   1 F= -.24410695E+04 E0= -.24410695E+04  d E =-.605467E-24
   1 F= -.24412927E+04 E0= -.24412927E+04  d E =-.751708E-11
   1 F= -.24414796E+04 E0= -.24414796E+04  d E =-.570035E-20
   1 F= -.24416563E+04 E0= -.24416563E+04  d E =-.484233E-41
   1 F= -.24417995E+04 E0= -.24417995E+04  d E =-.116152E-12
   1 F= -.24418444E+04 E0= -.24418444E+04  d E =-.219876E-11
   1 F= -.24418622E+04 E0= -.24418622E+04  d E =-.301455E-44
   1 F= -.24419778E+04 E0= -.24419778E+04  d E =-.473912E-11
   1 F= -.24419957E+04 E0= -.24419957E+04  d E =-.805288E-13
   1 F= -.24420150E+04 E0= -.24420150E+04  d E =-.136138E-12
   1 F= -.24420272E+04 E0= -.24420272E+04  d E =-.221057E-44
   1 F= -.24420392E+04 E0= -.24420392E+04  d E =-.181162E-40
   1 F= -.24420495E+04 E0= -.24420495E+04  d E =-.646200E-39
   1 F= -.24420593E+04 E0= -.24420593E+04  d E =-.632980E-14
   1 F= -.24420702E+04 E0= -.24420702E+04  d E =-.380823E-16
   1 F= -.24420802E+04 E0= -.24420802E+04  d E =-.757746E-18
   1 F= -.24420862E+04 E0= -.24420862E+04  d E =-.462580E-15
   1 F= -.24420938E+04 E0= -.24420938E+04  d E =-.346607E-15
   1 F= -.24420992E+04 E0= -.24420992E+04  d E =-.194028E-17

       N       E                     dE             d eps       ncg     rms          rms(c)
...
DAV:  10    -0.244210035691E+04    0.54972E-02   -0.10682E-01  1728   0.626E-01    0.466E-01
DAV:  11    -0.244210095432E+04   -0.59741E-03   -0.33216E-02  1488   0.383E-01    0.423E-01
DAV:  12    -0.244209973968E+04    0.12146E-02   -0.10617E-02  1392   0.232E-01    0.288E-01
DAV:  13    -0.244209910259E+04    0.63709E-03   -0.11836E-02  1496   0.233E-01    0.196E-01
DAV:  14    -0.244209920751E+04   -0.10493E-03   -0.51214E-03  1320   0.150E-01    0.137E-01
DAV:  15    -0.244209917659E+04    0.30926E-04   -0.14946E-03   984   0.111E-01
   1 F= -.24420992E+04 E0= -.24420992E+04  d E =-.194028E-17

  free  energy   TOTEN  =     -2442.09917659 eV
  energy  without entropy=    -2442.09917659  energy(sigma->0) =    -2442.09917659
```

With the other k-point the same atoms gave this.

```
   1 F= -.24420048E+04 E0= -.24420048E+04  d E =-.380635E-20
```

Among the native defects, the two relaxed states gave these values.

| State | E_defect − E_perfect (eV) | Far atoms' constant (V) | E_corr (eV) | E_f against the pure elements, at E_F = 0 (eV) |
|---|---|---|---|---|
| O vacancy at +2 | −2.356 | 0.049 | 0.141 | 0.50 |
| Zn vacancy at −2 | 20.733 | 0.034 | 0.307 | 4.08 |

The pair's cell lies −2442.0992 − (−2460.9688) = 18.870 eV from the perfect one, and its largest force ended at 0.068 eV/Å. The relaxation and the second sampling of k took 253 min of wall time on 16 CPU cores. Far apart the two are cheapest at charges +2 and −2, where they cost (−2.356) + (0.141) + (20.733) + (0.307) = 18.825 eV, counting each one's difference and its correction. Two such point charges attract by 1.201 eV among their images and by 1.191 eV alone, so +0.010 eV is added to the pair's cell. Their binding energy is 18.825 − (18.879) = −0.05 ± 0.18 eV, where a positive value means that they attract. The error bar covers the k-points, the corrections and the three relaxations, and leaves out strain between images and the functional. With the removed atoms returned to their reservoirs, the pair costs 1.43 eV when O-rich and 1.43 eV when O-poor.

## The Ce-on-Zn antisite with the Zn-on-Ce antisite

The two sites are 3.60 Å apart in the perfect crystal. VASP printed this energy after each step of the relaxation, in eV, and then these last iterations.

```
   1 F= -.24553647E+04 E0= -.24553647E+04  d E =-.711608E-42
   1 F= -.24582220E+04 E0= -.24582220E+04  d E =-.245822E+04
   2 F= -.24585128E+04 E0= -.24585128E+04  d E =-.245851E+04
   3 F= -.24586191E+04 E0= -.24586191E+04  d E =-.245862E+04
   4 F= -.24586728E+04 E0= -.24586728E+04  d E =-.245867E+04
   5 F= -.24587464E+04 E0= -.24587464E+04  d E =-.245875E+04
   6 F= -.24588099E+04 E0= -.24588099E+04  d E =-.245881E+04
   7 F= -.24588547E+04 E0= -.24588547E+04  d E =-.245885E+04
   8 F= -.24588986E+04 E0= -.24588986E+04  d E =-.245890E+04
   9 F= -.24589262E+04 E0= -.24589262E+04  d E =-.245893E+04
  10 F= -.24589450E+04 E0= -.24589450E+04  d E =-.245895E+04
  11 F= -.24589589E+04 E0= -.24589589E+04  d E =-.245896E+04
  12 F= -.24589698E+04 E0= -.24589698E+04  d E =-.245897E+04
  13 F= -.24589798E+04 E0= -.24589798E+04  d E =-.245898E+04
  14 F= -.24589905E+04 E0= -.24589905E+04  d E =-.245899E+04
  15 F= -.24590095E+04 E0= -.24590095E+04  d E =-.245901E+04
  16 F= -.24590340E+04 E0= -.24590340E+04  d E =-.245903E+04
  17 F= -.24590792E+04 E0= -.24590792E+04  d E =-.245908E+04
  18 F= -.24591190E+04 E0= -.24591190E+04  d E =-.245912E+04
  19 F= -.24591598E+04 E0= -.24591598E+04  d E =-.245916E+04
  20 F= -.24591786E+04 E0= -.24591786E+04  d E =-.245918E+04
  21 F= -.24592142E+04 E0= -.24592142E+04  d E =-.245921E+04
  22 F= -.24592391E+04 E0= -.24592391E+04  d E =-.245924E+04
  23 F= -.24592634E+04 E0= -.24592634E+04  d E =-.245926E+04
  24 F= -.24592788E+04 E0= -.24592788E+04  d E =-.245928E+04
  25 F= -.24592902E+04 E0= -.24592902E+04  d E =-.245929E+04
  26 F= -.24592976E+04 E0= -.24592976E+04  d E =-.245930E+04
  27 F= -.24593026E+04 E0= -.24593026E+04  d E =-.245930E+04
  28 F= -.24593052E+04 E0= -.24593052E+04  d E =-.245931E+04
  29 F= -.24593071E+04 E0= -.24593071E+04  d E =-.245931E+04
   1 F= -.24593085E+04 E0= -.24593085E+04  d E =-.259605E-16

       N       E                     dE             d eps       ncg     rms          rms(c)
...
DAV:   5    -0.245930974891E+04    0.56765E-02   -0.88334E-02  1704   0.652E-01    0.545E-01
DAV:   6    -0.245930925588E+04    0.49303E-03   -0.46821E-02  1696   0.516E-01    0.377E-01
DAV:   7    -0.245930897267E+04    0.28321E-03   -0.17145E-02  1576   0.318E-01    0.208E-01
DAV:   8    -0.245930860286E+04    0.36980E-03   -0.38604E-03  1296   0.183E-01    0.172E-01
DAV:   9    -0.245930851726E+04    0.85607E-04   -0.25987E-03  1120   0.125E-01    0.875E-02
DAV:  10    -0.245930853966E+04   -0.22400E-04   -0.12801E-03   904   0.980E-02
   1 F= -.24593085E+04 E0= -.24593085E+04  d E =-.259605E-16

  free  energy   TOTEN  =     -2459.30853966 eV
  energy  without entropy=    -2459.30853966  energy(sigma->0) =    -2459.30853966
```

With the other k-point the same atoms gave this.

```
   1 F= -.24592563E+04 E0= -.24592563E+04  d E =-.479540E-43
```

Among the native defects, the two relaxed states gave these values.

| State | E_defect − E_perfect (eV) | Far atoms' constant (V) | E_corr (eV) | E_f against the pure elements, at E_F = 0 (eV) |
|---|---|---|---|---|
| Ce-on-Zn antisite at +2 | −38.002 | −0.107 | 0.454 | −7.12 |
| Zn-on-Ce antisite at −2 | 39.549 | 0.103 | 0.445 | 9.56 |

The pair's cell lies −2459.3085 − (−2460.9688) = 1.660 eV from the perfect one, and its largest force ended at 0.076 eV/Å. The relaxation and the second sampling of k took 272 min of wall time on 16 CPU cores. Far apart the two are cheapest at charges +2 and −2, where they cost (−38.002) + (0.454) + (39.549) + (0.445) = 2.446 eV, counting each one's difference and its correction. Two such point charges attract by 0.587 eV among their images and by 0.600 eV alone, so −0.013 eV is added to the pair's cell. Their binding energy is 2.446 − (1.647) = 0.80 ± 0.16 eV, where a positive value means that they attract. The error bar covers the k-points, the corrections and the three relaxations, and leaves out strain between images and the functional. An exchange adds and removes nothing, so the pair costs 1.65 eV under any conditions.

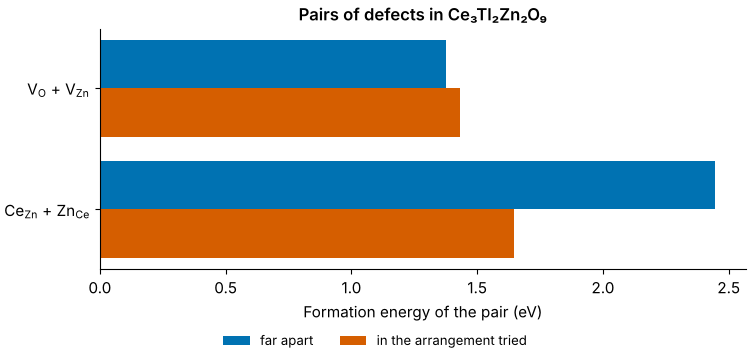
Each neutral pair's formation energy with its two defects far apart, and with the second on the nearest site of its kind to the first one's chosen site, which needn't be the closest pair in the crystal. The difference is their binding energy. A subscript is the site.

One arrangement of each pair was tried: the first defect on its chosen site, and the second on the nearest to that, which needn't be its own best. Another may bind more strongly.
